# The defects' optical transitions: Ta4Se3O19, polymorph S1

The nominal charges in Ta4Se3O19 are Ta +5, Se +6 and O -2.

Light moves an electron faster than the atoms can follow. So a defect absorbs at its level's distance from a band plus the energy by which its new charge then relaxes, and emits at that distance less the relaxation of its old one. Each of those relaxation energies needs one charge calculated with the atoms where the other charge had left them.

The supercell of 104 atoms, the settings of VASP's r²SCAN+rVV10, the formation energy and the crystal's chemical potentials are those of the native point defects. There the perfect cell's energy was −1582.2217 eV, and the band edges gave E_v = 0.288 eV and a gap of 2.66 eV.

In such a cell the atoms screen the old charge q′, and only the electrons screen the new one, q. A unit charge's images cost 0.4724 eV with the electronic permittivity (as DFT gave it for the dielectric response, with principal values of 3.66, 3.69 and 4.00) and 0.0977 eV with the static one, so the relaxed atoms hold a charge p = −q′(1 − 0.0977/0.4724). After Gake, Kumagai, Freysoldt and Oba, the correction is then the old charge's own, less 0.4724(q′ + p)², plus 0.4724(q + p)², less (q + p)C + (q − q′)C′. C is the constant by which the sudden change of potential at the far atoms differs from a point charge's, and C′ is the old charge's such constant, from its table. That point charge is put on the atom with the largest share of the orbital, if that is over a quarter, and otherwise on the defect. A transition's error bar has those two constants' scatter and the two states' change with k. Levels in the gap were taken with common defects first. The list needn't be complete, and some of its defects may be rare.

## The O interstitial (+1/0)

Among the native defects, the two relaxed states gave these values.

| State | E_defect − E_perfect (eV) | Far atoms' constant (V) | E_corr (eV) | E_f against the pure elements, at E_F = 0 (eV) |
|---|---|---|---|---|
| O interstitial at +1 | −5.841 | 0.007 | 0.091 | 0.21 |
| O interstitial at 0 | −5.450 | 0.000 | 0.000 | 0.23 |

At charge +1, with the atoms of charge 0, VASP ended with these iterations and levels, in eV.

```
       N       E                     dE             d eps       ncg     rms          rms(c)
DAV:   1    -0.158793944671E+04   -0.15879E+04   -0.21437E-02  1424   0.196E-01    0.722E-01
DAV:   2    -0.158793947141E+04   -0.24704E-04   -0.10742E-03   832   0.677E-02    0.746E-01
DAV:   3    -0.158793897118E+04    0.50024E-03   -0.30031E-04   832   0.294E-02
   1 F= -.15879390E+04 E0= -.15879356E+04  d E =-.672362E-02  mag=     1.0000

  free  energy   TOTEN  =     -1587.93897118 eV
  energy  without entropy=    -1587.93224755  energy(sigma->0) =    -1587.93560936

 spin component 1
 k-point     1 :       0.2300    0.3120    0.2920
  band No.  band energies     occupation
    350       0.0271      1.00000
    351       0.0577      1.00000
    352       0.0781      1.00000
    353       0.0874      1.00000
    354       0.1632      1.00000
    355       0.1875      1.00000
    356       2.9259      0.00000
    357       2.9609      0.00000
    358       3.0137      0.00000
    359       3.0256      0.00000
    360       3.9945      0.00000
    361       4.0481      0.00000
 spin component 2
 k-point     1 :       0.2300    0.3120    0.2920
  band No.  band energies     occupation
    349       0.0297      1.00000
    350       0.0533      1.00000
    351       0.1188      1.00000
    352       0.1664      1.00000
    353       0.1911      0.99698
    354       0.2151      0.85156
    355       0.2445      0.15147
    356       2.9846      0.00000
    357       3.0007      0.00000
    358       3.0846      0.00000
    359       3.1154      0.00000
    360       3.9961      0.00000
```

This single point took 39 min of wall time on 16 CPU cores. Its potentials at the atoms were these, and are compared with those of the old charge's relaxed cell. Its atoms are O 1 to 77, Se 78 to 89 and Ta 90 to 105.

```
       1 -77.4923       2 -76.5591       3 -77.5049       4 -77.3876       5 -76.5153
       6 -78.0022       7 -77.6084       8 -77.2593       9 -76.8766      10 -76.9293
      11 -77.7624      12 -80.1259      13 -77.2625      14 -77.4755      15 -77.2314
      16 -80.0705      17 -76.6915      18 -76.9470      19 -76.8680      20 -77.5621
      21 -76.5330      22 -77.4913      23 -77.7675      24 -76.5273      25 -77.6842
      26 -77.2001      27 -77.1966      28 -76.9339      29 -77.0590      30 -77.7354
      31 -80.2306      32 -77.2806      33 -77.5303      34 -77.1556      35 -80.1769
      36 -76.7309      37 -76.9295      38 -76.8565      39 -77.5508      40 -76.5727
      41 -77.5386      42 -77.4067      43 -76.5997      44 -77.7314      45 -77.2858
      46 -77.3096      47 -76.8781      48 -76.9547      49 -77.9001      50 -80.1299
      51 -77.3615      52 -77.4927      53 -77.2602      54 -80.0799      55 -76.6930
      56 -77.0639      57 -76.8915      58 -77.5944      59 -76.5283      60 -77.6152
      61 -77.4503      62 -76.5261      63 -77.7373      64 -77.2788      65 -77.1750
      66 -76.9791      67 -77.0177      68 -77.7483      69 -80.2185      70 -77.2392
      71 -77.4978      72 -77.1644      73 -80.1955      74 -76.7573      75 -76.9188
      76 -76.8609      77 -77.0986      78 -63.5267      79 -64.7753      80 -64.8087
      81 -63.4733      82 -63.7491      83 -64.8237      84 -63.5778      85 -63.8149
      86 -64.8348      87 -63.4611      88 -63.7939      89 -64.9087      90 -47.4521
      91 -47.6074      92 -47.8406      93 -47.5879      94 -47.4352      95 -47.5761
      96 -47.7959      97 -47.6414      98 -47.5209      99 -47.6057     100 -47.8616
     101 -47.5960     102 -47.4436     103 -47.5744     104 -47.7861     105 -47.6374
```

Here p = 0.000, and C = 0.175 V with a scatter of 0.093 V, so the correction is 0.000 − 0.4724 × (0.000)² + 0.4724 × (1.000)² − (1.000)(0.175) − (+1)(0.000) = +0.298 eV. Charge +1 then relaxes by (−1587.9356 + (0.298)) − (−1588.0631 + (0.091)) = 0.33 eV. At these atoms the hole is spread widely enough to count as a band's, so the defect's own relaxation energy may be larger than this.

At charge 0, with the atoms of charge +1, VASP ended with these iterations and levels, in eV.

```
       N       E                     dE             d eps       ncg     rms          rms(c)
...
DAV:  16    -0.158702801280E+04    0.12042E-01   -0.22729E-01  1768   0.995E-01    0.824E-01
DAV:  17    -0.158702860701E+04   -0.59421E-03   -0.37803E-02  1840   0.444E-01    0.427E-01
DAV:  18    -0.158703103735E+04   -0.24303E-02   -0.36857E-02  1856   0.368E-01    0.482E-01
DAV:  19    -0.158702969052E+04    0.13468E-02   -0.56970E-03  1864   0.176E-01    0.239E-01
DAV:  20    -0.158702933945E+04    0.35107E-03   -0.46723E-03  1752   0.135E-01    0.747E-02
DAV:  21    -0.158702931735E+04    0.22103E-04   -0.26178E-04   832   0.410E-02
   1 F= -.15870293E+04 E0= -.15870293E+04  d E =-.147815E-12  mag=     0.0000

  free  energy   TOTEN  =     -1587.02931735 eV
  energy  without entropy=    -1587.02931735  energy(sigma->0) =    -1587.02931735

 spin component 1
 k-point     1 :       0.2300    0.3120    0.2920
  band No.  band energies     occupation
    350       0.1956      1.00000
    351       0.2319      1.00000
    352       0.2839      1.00000
    353       0.3358      1.00000
    354       0.4379      1.00000
    355       1.5435      1.00000
    356       2.8856      0.00000
    357       2.9880      0.00000
    358       3.2390      0.00000
    359       3.3677      0.00000
    360       3.9134      0.00000
    361       3.9903      0.00000
 spin component 2
 k-point     1 :       0.2300    0.3120    0.2920
  band No.  band energies     occupation
    350       0.1862      1.00000
    351       0.2093      1.00000
    352       0.3052      1.00000
    353       0.3653      1.00000
    354       0.4502      1.00000
    355       1.5573      1.00000
    356       2.8014      0.00000
    357       2.9297      0.00000
    358       3.2241      0.00000
    359       3.3041      0.00000
    360       3.9176      0.00000
    361       3.9906      0.00000
```

This single point took 2 min of wall time on 16 CPU cores. Its potentials at the atoms were these, and are compared with those of the old charge's relaxed cell. Its atoms are O 1 to 77, Se 78 to 89 and Ta 90 to 105.

```
       1 -77.6563       2 -76.6615       3 -77.7159       4 -77.5565       5 -76.6488
       6 -77.8516       7 -77.4552       8 -77.3539       9 -76.9514      10 -76.9788
      11 -77.9213      12 -80.3136      13 -77.3110      14 -77.6643      15 -77.3198
      16 -80.2510      17 -76.8564      18 -77.0798      19 -76.8941      20 -77.7248
      21 -76.6859      22 -77.5359      23 -77.7486      24 -76.6738      25 -77.8570
      26 -77.3401      27 -77.1754      28 -77.0486      29 -77.2082      30 -77.9151
      31 -80.2462      32 -77.0906      33 -77.6695      34 -77.0713      35 -80.1944
      36 -76.8378      37 -76.8718      38 -77.0284      39 -77.5840      40 -76.3562
      41 -77.5771      42 -77.4063      43 -76.3690      44 -77.6852      45 -77.4778
      46 -76.1699      47 -76.8178      48 -77.0678      49 -77.9431      50 -79.8734
      51 -75.9893      52 -77.3173      53 -76.2688      54 -79.8416      55 -76.6910
      56 -76.9632      57 -76.6342      58 -77.6639      59 -76.4988      60 -77.7069
      61 -77.3977      62 -76.6364      63 -77.7384      64 -77.3147      65 -77.1288
      66 -76.7231      67 -76.7863      68 -77.6799      69 -79.8633      70 -77.1419
      71 -77.5787      72 -77.1629      73 -79.8391      74 -76.8532      75 -77.0218
      76 -76.8389      77 -76.7142      78 -63.5756      79 -64.6114      80 -65.0000
      81 -63.3744      82 -63.9111      83 -64.9501      84 -62.0892      85 -63.8756
      86 -64.8094      87 -63.4016      88 -63.8113      89 -65.0142      90 -47.5866
      91 -47.7944      92 -47.8732      93 -47.7373      94 -47.6062      95 -47.6167
      96 -47.9340      97 -47.7723      98 -47.2463      99 -47.4937     100 -47.6833
     101 -47.6456     102 -47.4658     103 -47.6975     104 -47.7400     105 -47.4021
```

Here p = −0.793, and C = −0.045 V with a scatter of 0.059 V, so the correction is 0.091 − 0.4724 × (0.207)² + 0.4724 × (−0.793)² − (−0.793)(−0.045) − (−1)(0.007) = +0.339 eV. Charge 0 then relaxes by (−1587.0293 + (0.339)) − (−1587.6713 + (0.000)) = 0.98 eV.

The level is the difference of the two formation energies, 0.23 − (0.21) = 0.01 eV above the valence band. A carrier spread out at the other charge's atoms, so the marked energies may be only bounds, with no band shape.

| The carrier comes from or goes to the | Zero-phonon line (eV) | Absorption (eV) | Emission (eV) | Width at 300 K (eV) |
|---|---|---|---|---|
| conduction band | 2.66 − 0.01 = 2.64 | 2.64 + 0.33 = 2.98 ± 0.10 or more | 2.64 − 0.98 = 1.66 ± 0.11 |  |
| valence band | 0.01 | 0.01 + 0.98 = 0.99 ± 0.11 | 0.01 − 0.33 = −0.32 ± 0.10 or less (so no light) |  |

## The Se-on-Ta antisite (+1/0)

Among the native defects, the two relaxed states gave these values.

| State | E_defect − E_perfect (eV) | Far atoms' constant (V) | E_corr (eV) | E_f against the pure elements, at E_F = 0 (eV) |
|---|---|---|---|---|
| Se-on-Ta antisite at +1 | 43.175 | 0.022 | 0.076 | 9.28 |
| Se-on-Ta antisite at 0 | 44.577 | 0.000 | 0.000 | 10.32 |

At charge +1, with the atoms of charge 0, VASP ended with these iterations and levels, in eV.

```
       N       E                     dE             d eps       ncg     rms          rms(c)
...
DAV:  13    -0.153829142032E+04   -0.13549E-01   -0.12833E-01  1568   0.715E-01    0.151E+00
DAV:  14    -0.153829123736E+04    0.18295E-03   -0.12076E-01  1720   0.677E-01    0.717E-01
DAV:  15    -0.153829463213E+04   -0.33948E-02   -0.16036E-02  1576   0.301E-01    0.322E-01
DAV:  16    -0.153829426694E+04    0.36519E-03   -0.91478E-03  1680   0.211E-01    0.180E-01
DAV:  17    -0.153829400112E+04    0.26582E-03   -0.26454E-03  1448   0.119E-01    0.991E-02
DAV:  18    -0.153829401123E+04   -0.10108E-04   -0.43748E-04   880   0.493E-02
   1 F= -.15382940E+04 E0= -.15382940E+04  d E =-.404150E-11  mag=    -0.0000

  free  energy   TOTEN  =     -1538.29401123 eV
  energy  without entropy=    -1538.29401123  energy(sigma->0) =    -1538.29401123

 spin component 1
 k-point     1 :       0.2300    0.3120    0.2920
  band No.  band energies     occupation
    344       0.0566      1.00000
    345       0.0860      1.00000
    346       0.1382      1.00000
    347       0.1575      1.00000
    348       0.1923      1.00000
    349       0.3183      1.00000
    350       0.5292      0.00000
    351       2.9567      0.00000
    352       3.0428      0.00000
    353       3.1039      0.00000
    354       3.1935      0.00000
    355       3.9657      0.00000
 spin component 2
 k-point     1 :       0.2300    0.3120    0.2920
  band No.  band energies     occupation
    344       0.0597      1.00000
    345       0.1146      1.00000
    346       0.1287      1.00000
    347       0.1735      1.00000
    348       0.2132      1.00000
    349       0.3525      1.00000
    350       0.5415      0.00000
    351       2.9718      0.00000
    352       3.0073      0.00000
    353       3.0484      0.00000
    354       3.0896      0.00000
    355       3.9700      0.00000
```

This single point took 3 min of wall time on 16 CPU cores. Its potentials at the atoms were these, and are compared with those of the old charge's relaxed cell. Its atoms are O 1 to 76, Se 77 to 89 and Ta 90 to 104.

```
       1 -77.5323       2 -76.7678       3 -77.3824       4 -77.8856       5 -76.6193
       6 -77.5796       7 -77.0918       8 -77.0598       9 -78.0113      10 -76.9599
      11 -77.8525      12 -80.1768      13 -77.1021      14 -77.5609      15 -77.1378
      16 -80.1141      17 -78.1649      18 -76.9070      19 -76.9839      20 -77.6148
      21 -76.7858      22 -77.5090      23 -77.2975      24 -76.8011      25 -77.9065
      26 -77.6338      27 -78.0328      28 -76.9056      29 -76.9212      30 -77.6930
      31 -80.1880      32 -77.2186      33 -77.3847      34 -77.3433      35 -80.1301
      36 -76.7035      37 -76.8749      38 -77.0114      39 -77.6442      40 -76.5339
      41 -77.5183      42 -77.4025      43 -76.4254      44 -77.6976      45 -77.2526
      46 -76.9536      47 -76.8094      48 -78.1961      49 -77.6452      50 -80.1390
      51 -76.9208      52 -77.4031      53 -76.9231      54 -80.0822      55 -76.6644
      56 -76.8354      57 -76.6769      58 -77.4471      59 -76.4623      60 -77.4428
      61 -77.3749      62 -76.6662      63 -77.7246      64 -77.4121      65 -77.2054
      66 -76.8189      67 -76.8561      68 -77.7847      69 -80.0337      70 -77.2761
      71 -77.5202      72 -77.1133      73 -79.9826      74 -76.6295      75 -77.0565
      76 -76.8193      77 -63.3452      78 -63.6398      79 -64.7202      80 -65.2871
      81 -63.6088      82 -64.0984      83 -64.8818      84 -63.1764      85 -63.7569
      86 -64.8338      87 -63.4268      88 -63.8493      89 -64.7367      90 -47.6027
      91 -47.6315      92 -47.9704      93 -47.7784      94 -47.7075      95 -47.8812
      96 -47.5487      97 -47.3683      98 -47.5153      99 -47.6949     100 -47.5595
     101 -47.4712     102 -48.0031     103 -47.8202     104 -47.5491
```

Here p = 0.000, and C = 0.088 V with a scatter of 0.066 V, so the correction is 0.000 − 0.4724 × (0.000)² + 0.4724 × (1.000)² − (1.000)(0.088) − (+1)(0.000) = +0.384 eV. Charge +1 then relaxes by (−1538.2940 + (0.384)) − (−1539.0470 + (0.076)) = 1.06 eV.

At charge 0, with the atoms of charge +1, VASP ended with these iterations and levels, in eV.

```
       N       E                     dE             d eps       ncg     rms          rms(c)
...
DAV:  13    -0.153658925494E+04    0.10155E+00   -0.35278E-01  1608   0.122E+00    0.184E+00
DAV:  14    -0.153656768086E+04    0.21574E-01   -0.58436E-02  1848   0.425E-01    0.134E+00
DAV:  15    -0.153655683471E+04    0.10846E-01   -0.10375E-01  1840   0.644E-01    0.551E-01
DAV:  16    -0.153655914192E+04   -0.23072E-02   -0.34975E-02  1792   0.376E-01    0.397E-01
DAV:  17    -0.153655906481E+04    0.77108E-04   -0.47851E-03  1808   0.165E-01    0.219E-01
DAV:  18    -0.153655899973E+04    0.65086E-04   -0.14725E-03  1408   0.877E-02
   1 F= -.15365590E+04 E0= -.15365590E+04  d E =-.343587E-04  mag=     1.0000

  free  energy   TOTEN  =     -1536.55899973 eV
  energy  without entropy=    -1536.55896537  energy(sigma->0) =    -1536.55898255

 spin component 1
 k-point     1 :       0.2300    0.3120    0.2920
  band No.  band energies     occupation
    345       0.1505      1.00000
    346       0.2267      1.00000
    347       0.2731      1.00000
    348       0.3732      1.00000
    349       0.4106      1.00000
    350       2.7658      0.99967
    351       2.8621      0.00033
    352       2.9439      0.00000
    353       3.1244      0.00000
    354       3.1951      0.00000
    355       3.8844      0.00000
    356       3.9898      0.00000
 spin component 2
 k-point     1 :       0.2300    0.3120    0.2920
  band No.  band energies     occupation
    344       0.1535      1.00000
    345       0.2128      1.00000
    346       0.2973      1.00000
    347       0.3220      1.00000
    348       0.4468      1.00000
    349       0.4898      1.00000
    350       2.9693      0.00000
    351       3.0314      0.00000
    352       3.0831      0.00000
    353       3.1424      0.00000
    354       3.5425      0.00000
    355       3.8909      0.00000
```

This single point took 7 min of wall time on 16 CPU cores. Its potentials at the atoms were these, and are compared with those of the old charge's relaxed cell. Its atoms are O 1 to 76, Se 77 to 89 and Ta 90 to 104.

```
       1 -77.2933       2 -76.5180       3 -76.6606       4 -76.8265       5 -76.6753
       6 -77.8600       7 -77.4138       8 -77.2056       9 -76.8202      10 -77.0414
      11 -77.8319      12 -80.1683      13 -77.1768      14 -77.2613      15 -77.1331
      16 -80.1201      17 -76.4319      18 -77.0297      19 -77.0224      20 -77.6400
      21 -76.5324      22 -77.6797      23 -77.5909      24 -76.5321      25 -77.4965
      26 -77.1336      27 -76.9185      28 -76.9598      29 -77.0521      30 -77.5718
      31 -80.0010      32 -76.9621      33 -77.4802      34 -76.9555      35 -79.9464
      36 -76.8212      37 -77.1111      38 -76.7124      39 -77.7393      40 -76.6536
      41 -77.7164      42 -77.5714      43 -76.7390      44 -77.7545      45 -77.3449
      46 -77.2648      47 -76.9947      48 -76.8089      49 -77.8707      50 -80.0786
      51 -77.2253      52 -77.6398      53 -77.2409      54 -80.0138      55 -76.8629
      56 -76.9327      57 -76.9860      58 -77.7055      59 -76.6332      60 -77.6672
      61 -77.5512      62 -76.4758      63 -77.7898      64 -77.3341      65 -77.2011
      66 -77.0356      67 -77.1143      68 -77.9431      69 -80.2773      70 -77.2145
      71 -77.5725      72 -77.1379      73 -80.2319      74 -76.8640      75 -76.8179
      76 -76.9121      77 -63.4445      78 -63.9633      79 -64.3535      80 -63.5550
      81 -63.1530      82 -63.4264      83 -64.9436      84 -63.4955      85 -63.8884
      86 -65.0269      87 -63.4646      88 -63.8938      89 -64.9487      90 -47.6209
      91 -47.7042      92 -47.8932      93 -47.4555      94 -47.6675      95 -47.7784
      96 -47.7636      97 -47.6505      98 -47.7732      99 -47.9639     100 -47.7314
     101 -47.5236     102 -47.6559     103 -47.9281     104 -47.7820
```

Here p = −0.793, and C = −0.059 V with a scatter of 0.062 V, so the correction is 0.076 − 0.4724 × (0.207)² + 0.4724 × (−0.793)² − (−0.793)(−0.059) − (−1)(0.022) = +0.328 eV. Charge 0 then relaxes by (−1536.5590 + (0.328)) − (−1537.6445 + (0.000)) = 1.41 eV.

The level is the difference of the two formation energies, 10.32 − (9.28) = 1.04 eV above the valence band. Between the two relaxed structures the atoms move by ΔQ = √(Σ m Δr²) = 3.74 amu^½ Å, and the furthest by 0.43 Å. Charge 0 is never the lowest, so it is metastable. ΔQ counts only the supercell's atoms, so the frequency takes the relaxation energies E′ before any correction, 0.753 eV at charge +1 and 1.085 eV at 0. Taking that one coordinate as harmonic, ħω = ħ√(2E′)/ΔQ is then 21.2 and 25.5 meV. The Huang–Rhys factors, the corrected energies over those, are 50.0 and 55.5. An emission band's width is √(8 ln 2) S_g ħω_g √(coth(ħω_e/2kT)/S_e), where g is the state that it ends in and e the one that it starts from.

| The carrier comes from or goes to the | Zero-phonon line (eV) | Absorption (eV) | Emission (eV) | Width at 300 K (eV) |
|---|---|---|---|---|
| conduction band | 2.66 − 1.04 = 1.62 | 1.62 + 1.06 = 2.68 ± 0.07 | 1.62 − 1.41 = 0.20 ± 0.10 | 0.75 |
| valence band | 1.04 | 1.04 + 1.41 = 2.45 ± 0.10 | 1.04 − 1.06 = −0.02 ± 0.07 (so no light) |  |

## The Se-on-Ta antisite (0/−1)

Among the native defects, the two relaxed states gave these values.

| State | E_defect − E_perfect (eV) | Far atoms' constant (V) | E_corr (eV) | E_f against the pure elements, at E_F = 0 (eV) |
|---|---|---|---|---|
| Se-on-Ta antisite at 0 | 44.577 | 0.000 | 0.000 | 10.32 |
| Se-on-Ta antisite at −1 | 45.707 | −0.014 | 0.084 | 11.25 |

At charge 0, with the atoms of charge −1, VASP ended with these iterations and levels, in eV.

```
       N       E                     dE             d eps       ncg     rms          rms(c)
...
DAV:  13    -0.153721935289E+04   -0.10487E-01   -0.19462E-01  1544   0.835E-01    0.138E+00
DAV:  14    -0.153722164588E+04   -0.22930E-02   -0.10860E-01  1752   0.698E-01    0.677E-01
DAV:  15    -0.153722693481E+04   -0.52889E-02   -0.19161E-02  1600   0.308E-01    0.387E-01
DAV:  16    -0.153722572039E+04    0.12144E-02   -0.89199E-03  1752   0.218E-01    0.214E-01
DAV:  17    -0.153722535082E+04    0.36957E-03   -0.40460E-03  1632   0.134E-01    0.972E-02
DAV:  18    -0.153722532954E+04    0.21284E-04   -0.46797E-04   896   0.549E-02
   1 F= -.15372253E+04 E0= -.15372253E+04  d E =-.143216E-15  mag=     1.0000

  free  energy   TOTEN  =     -1537.22532954 eV
  energy  without entropy=    -1537.22532954  energy(sigma->0) =    -1537.22532954

 spin component 1
 k-point     1 :       0.2300    0.3120    0.2920
  band No.  band energies     occupation
    345       0.0618      1.00000
    346       0.0915      1.00000
    347       0.1558      1.00000
    348       0.1800      1.00000
    349       0.2288      1.00000
    350       0.2769      1.00000
    351       2.8776      0.00000
    352       2.9646      0.00000
    353       3.0004      0.00000
    354       3.0964      0.00000
    355       3.9817      0.00000
    356       4.0361      0.00000
 spin component 2
 k-point     1 :       0.2300    0.3120    0.2920
  band No.  band energies     occupation
    344       0.0532      1.00000
    345       0.1133      1.00000
    346       0.1517      1.00000
    347       0.1868      1.00000
    348       0.2192      1.00000
    349       0.3088      1.00000
    350       0.5460      0.00000
    351       2.9866      0.00000
    352       2.9961      0.00000
    353       3.0576      0.00000
    354       3.0986      0.00000
    355       3.9901      0.00000
```

This single point took 4 min of wall time on 16 CPU cores. Its potentials at the atoms were these, and are compared with those of the old charge's relaxed cell. Its atoms are O 1 to 76, Se 77 to 89 and Ta 90 to 104.

```
       1 -77.4416       2 -76.6386       3 -77.0811       4 -77.4047       5 -76.5470
       6 -77.6513       7 -77.1628       8 -77.0964       9 -77.7067      10 -76.9122
      11 -77.8954      12 -80.1495      13 -77.0780      14 -77.3925      15 -77.1640
      16 -80.0912      17 -77.8152      18 -76.8890      19 -76.8704      20 -77.6442
      21 -76.6604      22 -77.5298      23 -77.3544      24 -76.7408      25 -77.7805
      26 -77.4489      27 -77.3359      28 -76.9324      29 -76.9513      30 -77.5397
      31 -80.2591      32 -77.1791      33 -77.4470      34 -77.1359      35 -80.2174
      36 -76.7151      37 -76.7397      38 -76.9807      39 -77.5531      40 -76.5088
      41 -77.5129      42 -77.3397      43 -76.4199      44 -77.7100      45 -77.2740
      46 -77.0057      47 -76.8350      48 -77.8052      49 -77.7298      50 -80.1358
      51 -76.9851      52 -77.4002      53 -76.9813      54 -80.0778      55 -76.6271
      56 -76.8861      57 -76.6989      58 -77.5288      59 -76.5402      60 -77.5166
      61 -77.4231      62 -76.6219      63 -77.7952      64 -77.4181      65 -77.2238
      66 -76.8200      67 -76.9008      68 -77.7576      69 -80.1362      70 -77.2530
      71 -77.5197      72 -77.1068      73 -80.0826      74 -76.6749      75 -76.9844
      76 -76.8288      77 -63.3805      78 -63.7234      79 -64.5408      80 -64.3633
      81 -63.4564      82 -63.8325      83 -64.9205      84 -63.2455      85 -63.8087
      86 -64.8178      87 -63.4476      88 -63.9006      89 -64.8211      90 -47.5546
      91 -47.6083      92 -47.9733      93 -47.7311      94 -47.6738      95 -47.7983
      96 -47.5628      97 -47.3889      98 -47.5496      99 -47.7159     100 -47.5579
     101 -47.4775     102 -47.8799     103 -47.7894     104 -47.5665
```

Here p = 0.793, and C = 0.090 V with a scatter of 0.095 V, so the correction is 0.084 − 0.4724 × (−0.207)² + 0.4724 × (0.793)² − (0.793)(0.090) − (+1)(−0.014) = +0.303 eV. Charge 0 then relaxes by (−1537.2253 + (0.303)) − (−1537.6445 + (0.000)) = 0.72 eV. At these atoms the hole is spread widely enough to count as a band's, so the defect's own relaxation energy may be larger than this.

At charge −1, with the atoms of charge 0, VASP ended with these iterations and levels, in eV.

```
       N       E                     dE             d eps       ncg     rms          rms(c)
...
DAV:  13    -0.153587865690E+04    0.75662E-01   -0.31239E-01  1576   0.114E+00    0.161E+00
DAV:  14    -0.153586481602E+04    0.13841E-01   -0.37180E-02  1856   0.353E-01    0.127E+00
DAV:  15    -0.153585684800E+04    0.79680E-02   -0.10685E-01  1840   0.675E-01    0.544E-01
DAV:  16    -0.153585756629E+04   -0.71829E-03   -0.29254E-02  1768   0.353E-01    0.361E-01
DAV:  17    -0.153585775103E+04   -0.18474E-03   -0.45345E-03  1672   0.164E-01    0.190E-01
DAV:  18    -0.153585773135E+04    0.19678E-04   -0.15445E-03  1368   0.901E-02
   1 F= -.15358577E+04 E0= -.15358577E+04  d E =-.184819E-26  mag=     0.0000

  free  energy   TOTEN  =     -1535.85773135 eV
  energy  without entropy=    -1535.85773135  energy(sigma->0) =    -1535.85773135

 spin component 1
 k-point     1 :       0.2300    0.3120    0.2920
  band No.  band energies     occupation
    345       0.2391      1.00000
    346       0.4228      1.00000
    347       0.4591      1.00000
    348       0.6259      1.00000
    349       0.7093      1.00000
    350       2.0264      1.00000
    351       2.7356      0.00000
    352       2.8194      0.00000
    353       3.0750      0.00000
    354       3.1381      0.00000
    355       3.8883      0.00000
    356       3.9666      0.00000
 spin component 2
 k-point     1 :       0.2300    0.3120    0.2920
  band No.  band energies     occupation
    345       0.2215      1.00000
    346       0.4261      1.00000
    347       0.4514      1.00000
    348       0.6092      1.00000
    349       0.7110      1.00000
    350       2.0272      1.00000
    351       2.9579      0.00000
    352       3.0091      0.00000
    353       3.0454      0.00000
    354       3.0921      0.00000
    355       3.8849      0.00000
    356       3.9651      0.00000
```

This single point took 3 min of wall time on 16 CPU cores. Its potentials at the atoms were these, and are compared with those of the old charge's relaxed cell. Its atoms are O 1 to 76, Se 77 to 89 and Ta 90 to 104.

```
       1 -77.3138       2 -76.5271       3 -76.6131       4 -76.0662       5 -76.6772
       6 -77.9611       7 -77.4970       8 -77.2768       9 -76.7319      10 -76.9997
      11 -77.8722      12 -80.1689      13 -77.2113      14 -77.2751      15 -77.1810
      16 -80.1255      17 -76.3077      18 -77.0919      19 -76.9865      20 -77.6924
      21 -76.5207      22 -77.6903      23 -77.6639      24 -76.5230      25 -77.2820
      26 -76.8317      27 -75.9473      28 -77.0015      29 -77.1239      30 -77.4936
      31 -80.0666      32 -76.7389      33 -77.5643      34 -76.6180      35 -80.0137
      36 -76.8616      37 -76.8835      38 -76.7076      39 -77.7126      40 -76.6567
      41 -77.7202      42 -77.4734      43 -76.7759      44 -77.7834      45 -77.4019
      46 -77.3291      47 -77.0255      48 -76.8295      49 -77.9741      50 -80.1374
      51 -77.3050      52 -77.6775      53 -77.3080      54 -80.0672      55 -76.7959
      56 -76.9783      57 -77.0255      58 -77.7860      59 -76.6562      60 -77.7642
      61 -77.6106      62 -76.4903      63 -77.7572      64 -77.2559      65 -77.1602
      66 -77.0181      67 -77.1749      68 -77.9152      69 -80.4104      70 -77.1711
      71 -77.5713      72 -77.1006      73 -80.3613      74 -76.9351      75 -76.8090
      76 -76.8557      77 -63.5166      78 -64.0630      79 -64.3278      80 -62.6362
      81 -62.7207      82 -62.9438      83 -64.9897      84 -63.5797      85 -63.9598
      86 -65.0414      87 -63.4477      88 -63.8234      89 -65.0521      90 -47.6320
      91 -47.7123      92 -47.9093      93 -47.3891      94 -47.6337      95 -47.6683
      96 -47.7940      97 -47.6870      98 -47.8051      99 -48.0108     100 -47.6979
     101 -47.4795     102 -47.6194     103 -47.8165     104 -47.8048
```

Here p = 0.000, and C = −0.065 V with a scatter of 0.060 V, so the correction is 0.000 − 0.4724 × (0.000)² + 0.4724 × (−1.000)² − (−1.000)(−0.065) − (−1)(0.000) = +0.408 eV. Charge −1 then relaxes by (−1535.8577 + (0.408)) − (−1536.5151 + (0.084)) = 0.98 eV.

The level is the difference of the two formation energies, 11.25 − (10.32) = 0.92 eV above the valence band. Charge 0 is never the lowest, so it is metastable. A carrier spread out at the other charge's atoms, so the marked energies may be only bounds, with no band shape.

| The carrier comes from or goes to the | Zero-phonon line (eV) | Absorption (eV) | Emission (eV) | Width at 300 K (eV) |
|---|---|---|---|---|
| conduction band | 2.66 − 0.92 = 1.73 | 1.73 + 0.72 = 2.45 ± 0.12 or more | 1.73 − 0.98 = 0.75 ± 0.06 |  |
| valence band | 0.92 | 0.92 + 0.98 = 1.91 ± 0.06 | 0.92 − 0.72 = 0.20 ± 0.12 or less |  |

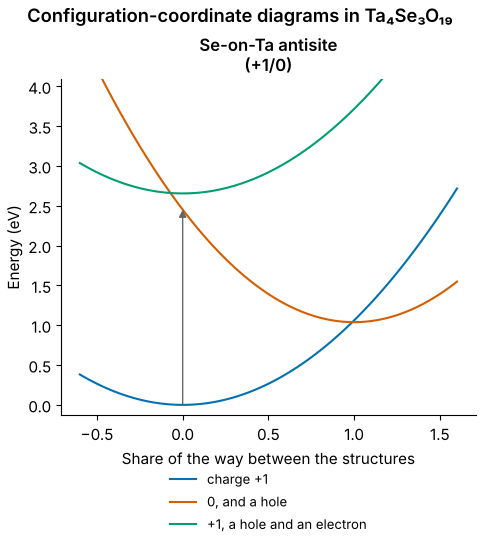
For one transition that has a band shape, each charge state's energy along the straight line between the two relaxed structures, drawn as a parabola through its two calculated points. The arrow up is absorption of an electron from the valence band into the defect, and any arrow down is emission as a hole is caught. The green curve is the blue one raised by the gap.

## Limits

Only two points fix each parabola, so a large change of structure is described roughly. No transition's strength was calculated, nor the rate at which it would pass without light, so these are where bands would lie and not how bright they would be. An absorption above the gap would be hidden by the crystal's own. The error bars leave out the cell's size and the functional.
